# Thermoelectric transport: GdTlSnS4, polymorph S1

The bands are VASP's, in r²SCAN, with a Hubbard U where the polymorph has one.

The nominal charges in GdTlSnS4 are Gd +3, Tl +1, Sn +4 and S -2.

## Thermoelectric transport in GdTlSnS4 (S1)

The values are those of state S1, which stands for the polymorph. The bands, and any rates of scattering, are those of the calculation of the carriers.

### From the bands alone

The Seebeck coefficient S is the mean entropy that a carrier takes with it, over its charge. It depends on how the time between collisions changes with energy, and not on its size, so with few carriers, all of one kind, the bands nearly settle it. Rigid bands are filled to each doping. Two simple models show how much it hangs on the scattering: one time for all carriers, and a rate in proportion to the density of states, as sound waves give. σ/τ is the conductivity for each second of that one time. A mean S is tr(σS)/tr σ, in which each direction counts by its conductivity, so off-diagonal terms can put it outside the three entries shown. The second model's rate can turn the sign of S, which is that model's doing and no prediction. Where heat excites about as many carriers as the doping gives, electrons and holes cancel in S, which then hangs on the gap and on the ratio of their times.

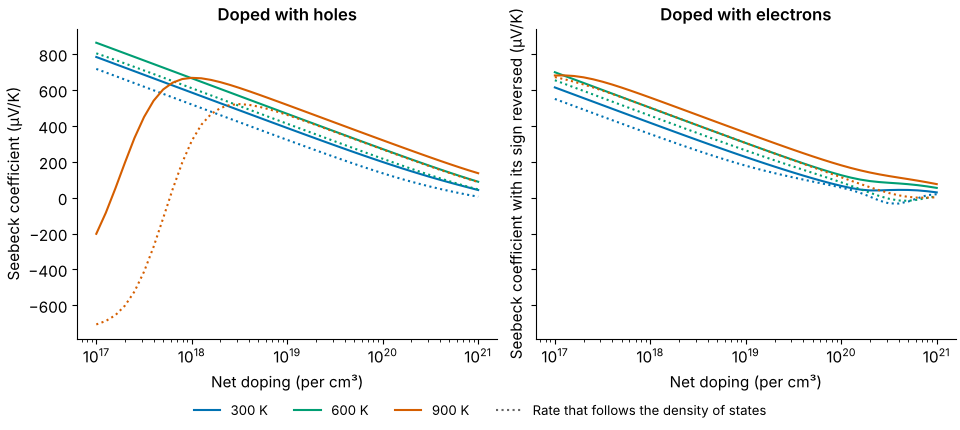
The Seebeck coefficient of GdTlSnS4 (S1) from its bands alone, for grains side by side. Solid lines give every carrier the same time between collisions, and dotted ones a rate of scattering in proportion to the density of states.

With holes, BoltzTraP2's sums give the following, with S in μV/K:

| T (K) | Net doping per cm³ | Fermi level into the band (eV) | S xx | S yy | S zz | Mean S | Mean S in the second model | σ/τ (S/(m s)) |
| --- | --- | --- | --- | --- | --- | --- | --- | --- |
| 300 | 10¹⁷ | −0.175 | +816 | +761 | +784 | +784 | +717 | 1.54×10¹⁵ |
| 300 | 3×10¹⁷ | −0.147 | +722 | +666 | +690 | +689 | +623 | 4.62×10¹⁵ |
| 300 | 10¹⁸ | −0.116 | +618 | +563 | +586 | +585 | +519 | 1.54×10¹⁶ |
| 300 | 3×10¹⁸ | −0.087 | +524 | +468 | +492 | +491 | +424 | 4.61×10¹⁶ |
| 300 | 10¹⁹ | −0.055 | +421 | +365 | +388 | +388 | +322 | 1.53×10¹⁷ |
| 300 | 3×10¹⁹ | −0.025 | +328 | +273 | +295 | +295 | +230 | 4.52×10¹⁷ |
| 300 | 10²⁰ | +0.012 | +231 | +174 | +197 | +199 | +136 | 1.43×10¹⁸ |
| 300 | 3×10²⁰ | +0.055 | +149 | +91 | +114 | +118 | +64 | 3.76×10¹⁸ |
| 300 | 10²¹ | +0.126 | +66 | +8 | +33 | +42 | +5 | 8.33×10¹⁸ |
| 600 | 10¹⁷ | −0.414 | +895 | +830 | +858 | +863 | +804 | 1.01×10¹⁵ |
| 600 | 3×10¹⁷ | −0.358 | +801 | +736 | +764 | +769 | +713 | 3.03×10¹⁵ |
| 600 | 10¹⁸ | −0.295 | +698 | +632 | +661 | +665 | +610 | 1.01×10¹⁶ |
| 600 | 3×10¹⁸ | −0.238 | +603 | +537 | +566 | +571 | +515 | 3.03×10¹⁶ |
| 600 | 10¹⁹ | −0.176 | +499 | +434 | +462 | +467 | +412 | 1.01×10¹⁷ |
| 600 | 3×10¹⁹ | −0.118 | +405 | +339 | +368 | +373 | +318 | 2.99×10¹⁷ |
| 600 | 10²⁰ | −0.052 | +302 | +236 | +266 | +271 | +217 | 9.62×10¹⁷ |
| 600 | 3×10²⁰ | +0.014 | +210 | +143 | +175 | +180 | +129 | 2.62×10¹⁸ |
| 600 | 10²¹ | +0.105 | +115 | +42 | +83 | +89 | +46 | 6.49×10¹⁸ |
| 900 | 10¹⁷ | −0.657 | −335 | +574 | −304 | −202 | −707 | 2.49×10¹⁵ |
| 900 | 3×10¹⁷ | −0.589 | +327 | +717 | +335 | +425 | −441 | 2.89×10¹⁵ |
| 900 | 10¹⁸ | −0.498 | +676 | +666 | +651 | +667 | +316 | 7.43×10¹⁵ |
| 900 | 3×10¹⁸ | −0.413 | +642 | +576 | +611 | +615 | +521 | 2.17×10¹⁶ |
| 900 | 10¹⁹ | −0.320 | +546 | +473 | +514 | +516 | +461 | 7.18×10¹⁶ |
| 900 | 3×10¹⁹ | −0.234 | +452 | +379 | +420 | +423 | +370 | 2.14×10¹⁷ |
| 900 | 10²⁰ | −0.138 | +349 | +275 | +318 | +320 | +268 | 6.96×10¹⁷ |
| 900 | 3×10²⁰ | −0.045 | +256 | +181 | +227 | +228 | +178 | 1.96×10¹⁸ |
| 900 | 10²¹ | +0.072 | +161 | +79 | +137 | +136 | +87 | 5.31×10¹⁸ |

With four different tenths of the k-points left out of the fit, the mean S at 300 K and 10¹⁹ holes per cm³ is +387.8, +387.6, +382.7 and +389.8.

With electrons, BoltzTraP2's sums give the following, with S in μV/K:

| T (K) | Net doping per cm³ | Fermi level into the band (eV) | S xx | S yy | S zz | Mean S | Mean S in the second model | σ/τ (S/(m s)) |
| --- | --- | --- | --- | --- | --- | --- | --- | --- |
| 300 | 10¹⁷ | −0.115 | −617 | −570 | −616 | −614 | −550 | 5.80×10¹⁵ |
| 300 | 3×10¹⁷ | −0.086 | −523 | −476 | −522 | −520 | −456 | 1.74×10¹⁶ |
| 300 | 10¹⁸ | −0.055 | −420 | −373 | −419 | −417 | −354 | 5.80×10¹⁶ |
| 300 | 3×10¹⁸ | −0.024 | −327 | −279 | −326 | −324 | −265 | 1.74×10¹⁷ |
| 300 | 10¹⁹ | +0.013 | −229 | −179 | −228 | −226 | −178 | 5.78×10¹⁷ |
| 300 | 3×10¹⁹ | +0.057 | −146 | −91 | −145 | −143 | −115 | 1.72×10¹⁸ |
| 300 | 10²⁰ | +0.143 | −68 | −4 | −65 | −65 | −56 | 5.57×10¹⁸ |
| 300 | 3×10²⁰ | +0.301 | −43 | −122 | −29 | −42 | +30 | 1.46×10¹⁹ |
| 300 | 10²¹ | +0.464 | −30 | −53 | −16 | −29 | −19 | 3.55×10¹⁹ |
| 600 | 10¹⁷ | −0.289 | −703 | −649 | −696 | −699 | −654 | 5.61×10¹⁵ |
| 600 | 3×10¹⁷ | −0.232 | −608 | −554 | −602 | −604 | −560 | 1.68×10¹⁶ |
| 600 | 10¹⁸ | −0.169 | −505 | −451 | −498 | −501 | −456 | 5.60×10¹⁶ |
| 600 | 3×10¹⁸ | −0.111 | −410 | −357 | −404 | −406 | −363 | 1.68×10¹⁷ |
| 600 | 10¹⁹ | −0.045 | −308 | −256 | −301 | −304 | −263 | 5.58×10¹⁷ |
| 600 | 3×10¹⁹ | +0.024 | −218 | −171 | −209 | −214 | −177 | 1.66×10¹⁸ |
| 600 | 10²⁰ | +0.128 | −129 | −128 | −115 | −125 | −85 | 5.33×10¹⁸ |
| 600 | 3×10²⁰ | +0.274 | −88 | −179 | −59 | −84 | +3 | 1.39×10¹⁹ |
| 600 | 10²¹ | +0.456 | −58 | −93 | −25 | −54 | −7 | 3.42×10¹⁹ |
| 900 | 10¹⁷ | −0.466 | −701 | −368 | −680 | −681 | −672 | 6.98×10¹⁵ |
| 900 | 3×10¹⁷ | −0.398 | −658 | −586 | −637 | −649 | −600 | 1.64×10¹⁶ |
| 900 | 10¹⁸ | −0.307 | −563 | −556 | −543 | −557 | −501 | 5.24×10¹⁶ |
| 900 | 3×10¹⁸ | −0.221 | −470 | −470 | −450 | −464 | −407 | 1.56×10¹⁷ |
| 900 | 10¹⁹ | −0.125 | −368 | −373 | −347 | −362 | −304 | 5.19×10¹⁷ |
| 900 | 3×10¹⁹ | −0.030 | −277 | −293 | −254 | −271 | −212 | 1.54×10¹⁸ |
| 900 | 10²⁰ | +0.093 | −186 | −241 | −158 | −180 | −113 | 4.90×10¹⁸ |
| 900 | 3×10²⁰ | +0.240 | −129 | −211 | −89 | −122 | −29 | 1.29×10¹⁹ |
| 900 | 10²¹ | +0.440 | −81 | −114 | −37 | −75 | −2 | 3.24×10¹⁹ |

With four different tenths of the k-points left out of the fit, the mean S at 300 K and 10¹⁹ electrons per cm³ is −226.3, −226.2, −224.7 and −228.9.

### Limits

The error bar on a Seebeck coefficient from the bands alone is its largest change when a tenth of the k-points is left out of the fit. That covers the sampling alone, and not the functional or the model. Two of the holes' bands meet within 0.1 eV of the edge. The series rounds such a crossing, which can move the mass by more than its error bar. Spin–orbit coupling is left out of S1, though heavy elements make up much of a band edge in the run that relaxed the cell, so that side's mass is uncertain. U − J is 4.9 eV on Gd f, as fixed by linear response in this compound. The moments were started opposed, as in the lowest of the calculated orders, and the cell ended with 0.0 μB. That state is kept at every temperature. Spin–orbit coupling is left out, though it's strong in the open f shell of Gd. So the moments are of spin alone, and wherever f states carry the current these values may be off by far more than their error bars. Any open shell's filling is the one in which the run settled, and wasn't compared with others. No power factor is given. Moments that heat has disordered would scatter the carriers and change their bands, which this calculation leaves out. The bands are taken as rigid, and as they are at 0 K. Whether the crystal can be doped so far, or survives these temperatures, isn't decided here.
